# Growing a film: the amorphous limit and substrates: CaNi5Sn3, polymorph S1

CaNi5Sn3 is treated as an alloy, with no charges.

Five copies of S1, of 108 atoms each, were melted in the learned potential at 2000 K, which is superheated and no melting point, and held there for 8 ps. Each liquid was relaxed as it stood, and also cooled from 1500 to 400 K at 34.4 K/ps and then relaxed.

To melt it, the crystal was expanded and heated in steps. The slowest element's mean square displacement in each step, as the median of the five, and then in each held liquid over its second half:
```
1200 K  0.36 Å²
1600 K  0.90 Å²
2000 K  4.42 Å²
in the liquids: 12.1 11.0 9.2 8.2 11.5 Å²
```

Energies in meV/atom at 0 K. Strongest Bragg peak (S1 has 1.00; above 0.5 not counted as a glass).
```
melt  quench   E - E(S1)  V/V(S1)  Bragg peak
   1  at once     +137.8     1.01        0.17
   2  at once     +161.1     1.03        0.24
   3  at once     +174.3     1.03        0.27
   4  at once     +174.2     1.03        0.15
   5  at once     +181.0     1.03        0.41
   1  cooled      +123.8     1.01        0.15
   2  cooled      +129.5     1.02        0.20
   3  cooled      +130.5     1.01        0.19
   4  cooled      +127.7     1.01        0.23
   5  cooled      +120.8     1.00        0.18
at once: 5 glasses, lowest +137.8, mean +165.7, standard deviation 17.2
cooled: 5 glasses, lowest +120.8, mean +126.5, standard deviation 4.1
```

The samples are small and were cooled in picoseconds, so a real amorphous film would lie lower, and the limit is an upper bound. The standard deviation is between melts, and leaves out the error of the potential. Only lattices were compared, with nothing calculated of the interface or of reactions at it. Matches in large cells often arise by chance.

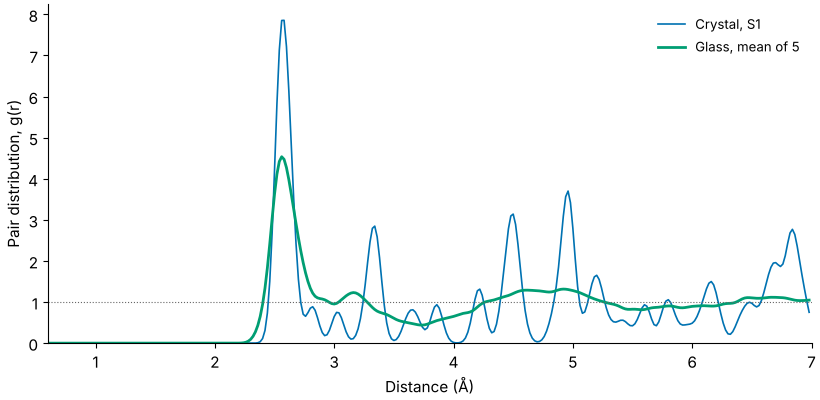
The pair distribution of all atoms in S1 and in the cooled glasses, broadened by 0.05 Å.

Each close polymorph's matches follow. Planes are indexed in the conventional cell on the first line, and a positive strain stretches the film.

```
S1: P-62m, a b c 8.961 8.961 4.200, angles 90.0 90.0 120.0, from DFT
substrate  face        film plane  cells, film:substrate  area (Å²)  film's strains (%)
MgO        (1 1 0)     (1 0 0)                       1:3       37.2  -0.31 -0.89
LiNbO3     (0 0 0 1)   (0 0 1)                       1:3       68.0  -1.13 -1.13
InP        (1 1 0)     (1 0 0)                       2:3       73.5  -0.89 -1.46
Cu         (1 1 1)     (0 0 1)                      1:12       65.9  -2.67 -2.67
BaF2       (1 1 1)     (0 0 1)                       1:4       65.8  -2.69 -2.69
Au         (1 1 1)     (0 0 1)                       1:9       65.6  -2.87 -2.87
substrates that match: 9 of 29, the first 6 shown
```

Those substrates' conventional cells, in Å, as relaxed in r²SCAN+rVV10:
```
MgO      Fm-3m     4.187 4.187 4.187
LiNbO3   R3c       5.115 5.115 13.844
InP      F-43m     5.887 5.887 5.887
Cu       Fm-3m     3.561 3.561 3.561
BaF2     Fm-3m     6.166 6.166 6.166
Au       Fm-3m     4.103 4.103 4.103
```
